# The statistical mechanics of RbCu2BO3

The nominal charges in RbCu2BO3 are Rb +1, Cu +1, B +3 and O -2. This works out the orderings within each of its polymorphs, which polymorph is lowest at each temperature, and whether it would split into other compounds. These energies come from a learned interatomic potential, not from DFT, and are for static structures at zero pressure. Heights are in meV per atom above the lowest state that the search found. A structure is given by its space group, its conventional cell in Å and degrees, and one atom of each site, with its Wyckoff position and fractional coordinates. Wave vectors and meshes refer to the primitive cell that was calculated, which isn't always the one printed. An atom's neighbours are those within 1.2 times the distance of its nearest, with each distance scaled by the two atoms' covalent radii, and any within the sum of those radii.

## Exchanges

The energy in eV to exchange two atoms and relax, from the cheapest to the dearest exchange tried:
In S1, in a cell of 56 atoms: B with Cu, 3.37 to 6.90; Cu with Rb, 1.25 to 1.86.
In S2, in a cell of 56 atoms: B with Cu, 3.33 to 8.83; Cu with Rb, 1.41 to 2.34.
In S3, in a cell of 56 atoms: B with Cu, 3.31 to 9.12; Cu with Rb, 1.44 to 2.35.
In S4, in a cell of 42 atoms: B with Cu, 3.58 to 7.42; Cu with Rb, 1.09 to 1.81.
In S5, in a cell of 56 atoms: B with Cu, 3.90 to 8.84; Cu with Rb, 0.96 to 2.32.
In S6, in a cell of 42 atoms: B with Cu, 5.89 to 7.36; Cu with Rb, 1.31 to 1.70.
In S7, in a cell of 42 atoms: B with Cu, 3.17 to 8.57; Cu with Rb, 1.31 to 1.84.
In S8, in a cell of 56 atoms: B with Cu, 4.14 to 7.84; Cu with Rb, 0.08 to 1.47.
In S9, in a cell of 56 atoms: B with Cu, 3.33 to 8.26; Cu with Rb, 1.30 to 2.21.
In S10, in a cell of 56 atoms: B with Cu, 2.67 to 7.45; Cu with Rb, 0.25 to 1.50.
In S11, in a cell of 56 atoms: B with Cu, 1.69 to 8.95; Cu with Rb, 1.27 to 2.08.
In S12, in a cell of 56 atoms: B with Cu, 3.95 to 8.22; Cu with Rb, -0.56 to 1.30.

## Competing phases

99 phases of these elements were relaxed in the same potential. They are known or predicted structures, some with an element swapped. The lowest mixture of them with the composition RbCu2BO3, by shares of the atoms, with formation energies in eV per atom:
0.5714 of RbBO2 (R-3c), -2.5225
0.4286 of Cu2O (Pn-3m), -0.5350
The mixture's formation energy is -1.6707 and that of the lowest state of RbCu2BO3 is -1.6071 eV per atom, so the crystal lies 63.6 meV/atom above the mixture at 0 K, without zero-point energy. At 0 K in this potential, RbCu2BO3 is unstable against decomposition into RbBO2 and Cu2O. A competing phase that the list lacks would raise that height.

Other phases, with the space group that each started in, its formation energy in eV per atom and its height in meV per atom above that mixture's plane, which isn't unique, as the mixture has fewer phases than elements:
Rb2B4O7 (P-1) -2.651, 0
Cu (Fm-3m) 0.000, 0
Cu (P63/mmc) 0.003, +3
Cu (P63/mmc) 0.008, +8
Rb3B7O12 (P-1) -2.653, +21
RbB3O5 (P212121) -2.677, +31
RbB3O5 (C2/c) -2.675, +32
Cu4O3 (I41/amd) -0.646, +42
Rb5B19O31 (C2/c) -2.686, +49
CuO (Cccm) -0.734, +69
CuO (P42/mmc) -0.733, +69
CuO (C2/c) -0.733, +69
RbB5O8 (Pbca) -2.688, +73
CuB2O4 (I-42d) -2.193, +76
RbCu3O2 (P-3m1) -0.805, +88
Rb3Cu5O4 (P21/c) -0.970, +102
Rb4B2O5 (C2/c) -2.256, +114
Cu3B2O6 (P-1) -1.618, +118
CuB4O7 (Cmcm) -2.375, +139
RbCu2O2 (Pnma) -0.923, +149
Cu8O7 (Cm) -0.600, +149
RbCuO (I-4m2) -1.097, +154
RbCuO (I4/mmm) -1.097, +154
Cu8O7 (C2) -0.590, +159
RbCuO (Cmcm) -1.077, +174
Rb3BO3 (P21/c) -2.103, +181
B2O3 (Cmc21) -2.651, +205
Cu3BO5 (P21/c) -1.208, +210
B2O3 (P3121) -2.640, +216
RbCuO2 (Cmcm) -1.090, +250
Rb4Cu3O6 (P-1) -1.143, +258
Rb3Cu2O4 (Cmcm) -1.155, +274
Rb4Cu3O6 (C2/m) -1.118, +284
Rb8Cu5O10 (Cm) -1.124, +320
Rb8B3O8 (C2/m) -2.003, +324
Rb2BO3 (P63/mmc) -1.978, +329
Cu3O4 (P21/c) -0.568, +350
Rb2CuO2 (I4/mmm) -1.092, +409
Rb7Cu3O8 (P1) -1.139, +409
Rb3CuO2 (P21/c) -1.169, +439
Rb3CuO3 (P-1) -1.152, +456
Cu3O4 (Ibam) -0.446, +472
Rb3CuO3 (P42/mnm) -1.119, +488
Rb8Cu3O8 (C2/m) -1.077, +502
Rb3CuO3 (P63/m) -1.078, +530
Cu2O3 (Fdd2) -0.433, +530
Cu2O3 (Ia-3) -0.381, +582
RbO (Immm) -1.172, +704
RbO (Cmce) -1.169, +707
RbO (P-62m) -1.146, +730
Rb2O3 (I-42d) -1.010, +812
Rb2O3 (R3c) -1.007, +815
Rb2O3 (I-43d) -0.988, +834
RbO2 (I4/mmm) -0.915, +870
RbO2 (P21/m) -0.912, +873
RbO2 (I4/mmm) -0.912, +874
Rb2O (Fm-3m) -1.090, +876
Rb2O (Pnnm) -1.090, +876
Rb2O (R-3m) -1.090, +876
Rb2O (Pnma) -1.078, +888
RbO2 (Cmmm) -0.875, +911
RbO3 (P21/c) -0.631, +1110
Rb5O2 (C2/c) -0.874, +1118
Rb3O (P63/mcm) -0.801, +1210
RbO4 (P21/c) -0.461, +1252
Rb2O9 (P21/c) -0.422, +1281
Rb4O (P2/c) -0.648, +1390
RbO8 (P1) -0.241, +1424
RbO8 (C2) -0.226, +1439
RbO8 (Cm) -0.226, +1440
Rb9O2 (P21/m) -0.596, +1452
Rb6O (P63/m) -0.467, +1602
O2 (C2/m) 0.000, +1605
O2 (P41212) 0.000, +1605
Rb16O3 (F222) -0.444, +1617
Rb13O2 (P-1) -0.420, +1655
Rb19O3 (Fm-3c) -0.409, +1664
Rb7O (P-6m2) -0.402, +1677
Rb (Fm-3m) 0.000, +2147
Rb (I4/mmm) 0.000, +2147
Rb (Im-3m) 0.001, +2147
Rb (P-1) 0.001, +2148
B6O (R-3m) -0.770, +3516
B36O5 (P-1) -0.641, +3710
B84O11 (P1) -0.605, +3766
B8O (P21/m) -0.577, +3808
B8O (Cm) -0.577, +3808
B8O (Pm) -0.577, +3809
RbB6 (Pm-3m) 0.035, +4399
Rb3B20 (Cmmm) 0.047, +4443
RbB15 (Imma) 0.047, +4618
B (R-3m) 0.000, +4733
B (Pnnm) 0.027, +4760
B (R-3m) 0.051, +4784
B (P42/nnm) 0.135, +4868

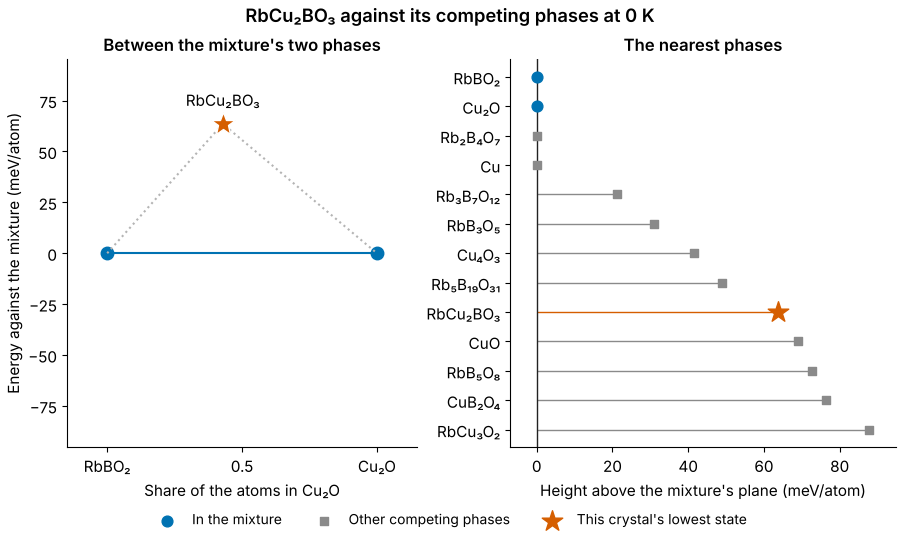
At 0 K the lowest state of RbCu2BO3 lies 63.6 meV/atom above the lowest mixture of the competing phases that were tried, which by shares of the atoms is 57% RbBO2 and 43% Cu2O. On the right, the lowest form of each nearby phase is set against a plane through the mixture's energies. With fewer phases than elements that plane isn't unique, so the other phases' heights depend on its choice.

## The polymorphs against temperature

A polymorph is one ordered structure, or one framework with all its orderings, and states of nearly the same structure count as one. Its free energy is its static energy, with the free energy of its own orderings if it has any, plus harmonic vibrations, which for a framework are interpolated between those of up to three orderings. The symmetry copies of a framework's lowest ordering don't count as entropy in it. Polymorphs don't mix: at each temperature the crystal takes the one of lowest free energy. The harmonic estimate flatters floppy frameworks, above all when hot, and knows nothing of melting. Orderings are worked out for only a few frameworks at most, so any other polymorph has no entropy of mixing, and its free energy is an upper bound.

The polymorphs in order of free energy at 300 K, with the space group (at a tolerance of its own, so it can differ from the other tables') and the volume in Å³/atom of the lowest state, and the energy in meV per atom above the products: static, and then the free energy at 100, 300, 600 and 900 K:
S2, Pbam, 17.37: +63.6; +64.0, +63.6, +63.1, +62.8
S1, Cmce, 17.45: +63.6; +64.0, +63.7, +63.5, +63.4
S3, C2221, 17.53: +64.7; +65.1, +64.7, +64.3, +64.0
S4, Imma, 17.56: +65.6; +65.8, +65.0, +64.1, +63.3
S5, Pmma, 17.60: +66.3; +66.5, +65.8, +64.9, +64.0
S6, P-62m, 17.13: +68.9; +69.1, +68.4, +67.5, +66.7
S7, P63/mcm, 17.34: +70.6; +70.9, +70.2, +69.5, +68.8
S8, P1, 17.64: +72.4; +72.4, +71.2, +69.7, +68.2
S11, P-1, 17.56: +72.8; +72.9, +72.2, +71.3, +70.5
S10, P1, 17.36: +72.8; +73.0, +72.5, +72.0, +71.5
S9, C2/m, 17.56: +72.6; +73.0, +72.8, +72.7, +72.8
S12, P1, 17.41: +73.7; +73.9, +73.2, +72.2, +71.4
S13, P21/c, 17.26: +75.2; +75.1, +75.6, +76.5, +77.3
S28, P21/c, 17.53: +80.0; +79.0, +76.9, +73.7, +70.5
S33, P21, 17.66: +80.4; +79.5, +77.2, +73.9, +70.5
S73, P21212, 15.93: +83.4; +82.0, +80.5, +78.2, +75.8
S91, Pbam, 19.71: +85.0; +85.1, +83.8, +82.4, +81.0
S210, C2/m, 17.80: +89.6; +88.0, +84.7, +79.7, +74.6

Would RbCu2BO3 split into other compounds? At each temperature in K, its lowest polymorph, that polymorph's free energy in meV per atom above the products', so that it splits where this is positive, and the reaction:
0 (static): S1, +63.6; RbCu2BO3 → RbBO2 + Cu2O
100: S1, +64.0; RbCu2BO3 → Cu2O + RbBO2
200: S2, +63.8; RbCu2BO3 → Cu2O + RbBO2
300: S2, +63.6; RbCu2BO3 → Cu2O + RbBO2
450: S2, +63.3; RbCu2BO3 → Cu2O + RbBO2
600: S2, +63.1; RbCu2BO3 → Cu2O + RbBO2
750: S2, +63.0; RbCu2BO3 → Cu2O + RbBO2
900: S2, +62.8; RbCu2BO3 → Cu2O + RbBO2

In this potential, at 100, 200, 300, 450, 600, 750 and 900 K RbCu2BO3 is unstable, and would split into Cu2O and RbBO2. The products are the lowest mixture of the competing phases at each temperature, as ordered harmonic solids or ideal gases at 1 bar. There are no liquids, so a temperature at which a gas appears is rough. They form no solid solutions, which flatters a hot crystal. Nothing here says how fast it would split.

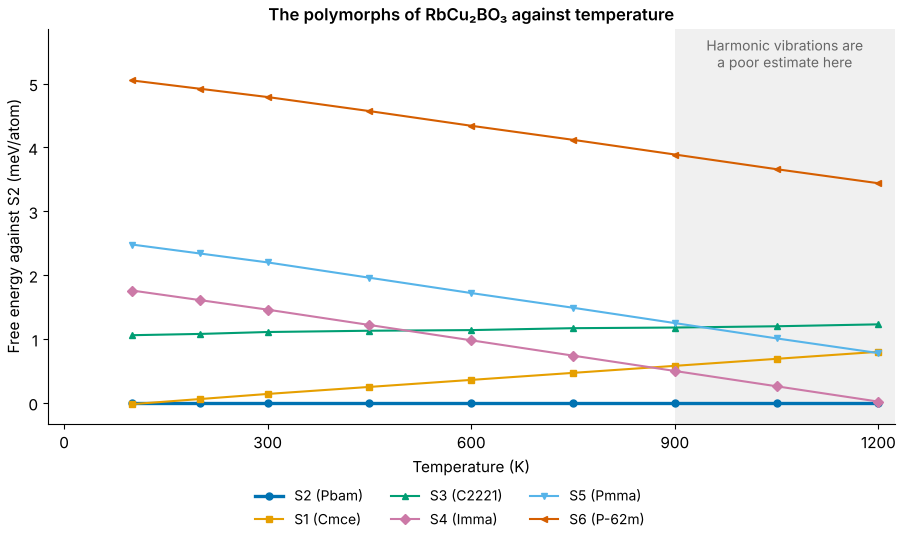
The free energies of the 6 polymorphs that come nearest to the lowest at some temperature up to 900 K, each with harmonic vibrations and any orderings of its own. The lowest is S1 at 100 K and S2 from 200 to 900 K. The next is S1 at 300 K, 0.1 meV/atom higher, and S4 at 900 K, 0.5 meV/atom higher.

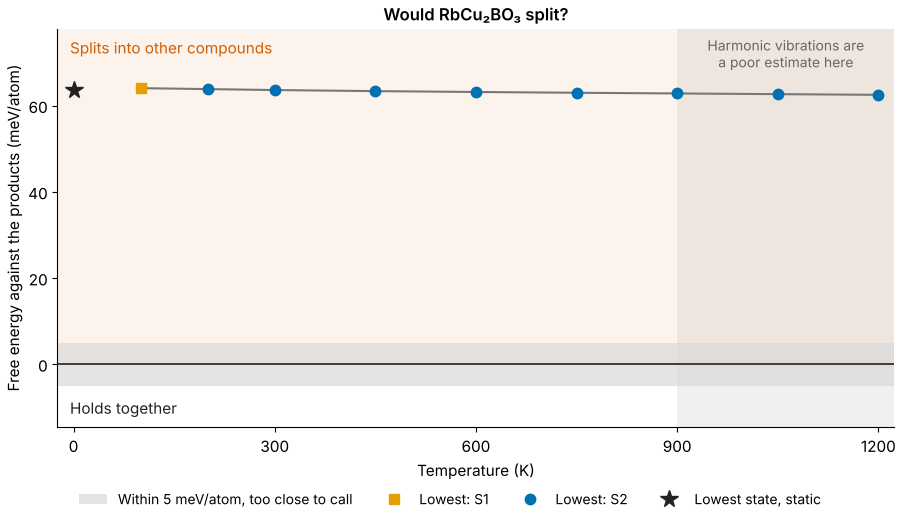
The free energy of the lowest polymorph against the lowest products at each temperature, in the learned potential with harmonic vibrations on both sides. It lies at +63.6 meV/atom at 300 K and +62.8 at 900 K. The products are Cu2O and RbBO2 at 300 K, and the same at 900 K. They form no solid solutions, and nothing is allowed to melt.
